# The orderings of Ca3Sc2Cr2S3F18 on framework F3

The nominal charges in Ca3Sc2Cr2S3F18 are Ca +2, Sc +3, Cr +6, S -2 and F -1. This lists ways in which its elements can be arranged on one framework, each relaxed, atoms and cell together. These energies come from a learned interatomic potential, not from DFT, and are for static structures at zero pressure.

Framework F3 was taken from state S192. In its cell of 56 atoms, Sc and Cr share sites, which gives 70 arrangements. With the shared sites taken as alike it has space group P1, and 1 symmetry operations map the cell on itself. Symmetry leaves 70 distinct ones, and all were relaxed.

The mean cell, in Å and degrees: a 6.438, b 11.349, c 11.700, α 75.3, β 81.8, γ 86.9
Its other atoms, in fractional coordinates:
Ca 0.895 0.515 0.095
Ca 0.100 0.075 0.178
Ca 0.651 0.198 0.019
Ca 0.620 0.337 0.710
Ca 0.124 0.745 0.307
Ca 0.219 0.454 0.532
S 0.166 0.689 0.606
S 0.723 0.592 0.796
S 0.827 0.893 0.686
S 0.473 0.701 0.801
S 0.419 0.778 0.629
S 0.971 0.746 0.749
F 0.013 0.248 0.044
F 0.698 0.080 0.207
F 0.064 0.483 0.923
F 0.536 0.991 0.444
F 0.532 0.235 0.361
F 0.335 0.912 0.288
F 0.793 0.400 0.383
F 0.202 0.365 0.374
F 0.098 0.852 0.123
F 0.625 0.914 0.928
F 0.942 0.324 0.584
F 0.954 0.583 0.456
F 0.985 0.198 0.306
F 0.353 0.216 0.172
F 0.568 0.497 0.550
F 0.214 0.455 0.142
F 0.260 0.411 0.722
F 0.658 0.747 0.390
F 0.377 0.605 0.378
F 0.854 0.324 0.841
F 0.927 0.915 0.325
F 0.432 0.330 0.908
F 0.560 0.503 0.231
F 0.208 0.174 0.832
F 0.153 0.918 0.893
F 0.620 0.146 0.823
F 0.170 0.132 0.504
F 0.658 0.363 0.102
F 0.883 0.712 0.004
F 0.757 0.140 0.537
F 0.687 0.858 0.161
F 0.422 0.034 0.691
F 0.370 0.063 0.025
F 0.899 0.048 0.013
F 0.897 0.626 0.243
F 0.427 0.274 0.579
The shared sites:
1 0.395 0.029 0.867
2 0.888 0.879 0.011
3 0.464 0.126 0.522
4 0.137 0.330 0.884
5 0.630 0.922 0.305
6 0.960 0.255 0.443
7 0.417 0.355 0.226
8 0.691 0.572 0.386

Each line gives the elements on the shared sites in that order, the space group before relaxing if it isn't P1, the number of arrangements that symmetry makes the same as this one, the relaxed volume in Å³/atom, and the energy in meV per atom above the lowest state of Ca3Sc2Cr2S3F18 that the search found. 

Cr Sc Cr Sc Cr Sc Sc Cr, ×1, 14.58, +34.9
Sc Cr Sc Sc Sc Cr Cr Cr, ×1, 14.72, +33.5
Cr Cr Sc Sc Cr Sc Cr Sc, ×1, 14.57, +31.0
Sc Cr Cr Sc Cr Sc Cr Sc, ×1, 14.56, +26.6
Cr Cr Sc Sc Cr Cr Sc Sc, ×1, 14.62, +25.1
Sc Cr Cr Sc Cr Cr Sc Sc, ×1, 14.58, +21.0
Cr Cr Cr Sc Sc Sc Sc Cr, ×1, 14.60, +37.2
Sc Sc Sc Sc Cr Cr Cr Cr, ×1, 14.68, +31.1
Sc Cr Cr Cr Cr Sc Sc Sc, ×1, 14.54, +18.9
Cr Sc Sc Cr Sc Cr Cr Sc, ×1, 14.63, +21.4
Sc Sc Sc Cr Cr Sc Cr Cr, ×1, 14.63, +29.1
Sc Cr Sc Cr Sc Cr Sc Cr, ×1, 14.71, +24.8
Sc Sc Cr Cr Sc Cr Cr Sc, ×1, 14.58, +17.8
Cr Cr Sc Cr Cr Sc Sc Sc, ×1, 14.50, +23.4
Sc Sc Sc Cr Cr Cr Sc Cr, ×1, 14.70, +24.1
Sc Cr Sc Cr Sc Sc Cr Cr, ×1, 14.67, +32.0
Sc Sc Cr Cr Sc Cr Sc Cr, ×1, 14.67, +23.9
Cr Sc Cr Cr Cr Sc Sc Sc, ×1, 14.50, +20.3
Sc Cr Sc Cr Sc Cr Cr Sc, ×1, 14.66, +20.5
Cr Sc Sc Cr Sc Cr Sc Cr, ×1, 14.73, +27.2
Sc Sc Cr Cr Sc Sc Cr Cr, ×1, 14.63, +29.4
Cr Cr Cr Cr Sc Sc Sc Sc, ×1, 14.56, +24.0
Sc Sc Sc Cr Cr Cr Cr Sc, ×1, 14.60, +17.8
Cr Sc Sc Cr Sc Sc Cr Cr, ×1, 14.67, +33.8
Cr Cr Cr Sc Sc Cr Sc Sc, ×1, 14.59, +26.0
Sc Cr Cr Sc Cr Sc Sc Cr, ×1, 14.59, +32.1
Cr Sc Sc Sc Sc Cr Cr Cr, ×1, 14.72, +35.7
Sc Sc Cr Sc Sc Cr Cr Cr, ×1, 14.66, +32.4
Cr Cr Sc Sc Cr Sc Sc Cr, ×1, 14.60, +35.9
Cr Sc Cr Sc Cr Sc Cr Sc, ×1, 14.52, +28.0
Cr Cr Cr Sc Sc Sc Cr Sc, ×1, 14.60, +33.4
Cr Sc Cr Sc Cr Cr Sc Sc, ×1, 14.54, +23.1
Cr Sc Sc Cr Cr Cr Sc Sc, ×1, 14.60, +17.1
Sc Cr Cr Cr Sc Sc Cr Sc, ×1, 14.59, +22.5
Cr Sc Cr Cr Sc Sc Sc Cr, ×1, 14.62, +28.6
Cr Cr Sc Cr Sc Sc Cr Sc, ×1, 14.59, +28.7
Sc Sc Cr Cr Cr Cr Sc Sc, ×1, 14.54, +15.3
Cr Sc Sc Cr Cr Sc Cr Sc, ×1, 14.53, +22.0
Sc Cr Cr Cr Sc Cr Sc Sc, ×1, 14.59, +15.3
Sc Sc Sc Cr Sc Cr Cr Cr, ×1, 14.72, +28.0
Sc Cr Sc Cr Cr Sc Sc Cr, ×1, 14.61, +26.1
Cr Cr Sc Cr Sc Cr Sc Sc, ×1, 14.65, +21.4
Sc Sc Cr Cr Cr Sc Cr Sc, ×1, 14.52, +20.1
Sc Cr Sc Sc Cr Cr Sc Cr, ×1, 14.69, +29.1
Cr Sc Cr Sc Sc Sc Cr Cr, ×1, 14.63, +38.2
Sc Sc Cr Sc Cr Cr Cr Sc, ×1, 14.55, +22.8
Cr Sc Sc Sc Cr Cr Cr Sc, ×1, 14.60, +24.5
Sc Cr Sc Sc Cr Sc Cr Cr, ×1, 14.64, +34.8
Cr Sc Cr Sc Sc Cr Sc Cr, ×1, 14.66, +32.5
Cr Cr Sc Sc Sc Cr Cr Sc, ×1, 14.68, +30.4
Sc Cr Cr Sc Sc Cr Cr Sc, ×1, 14.61, +24.3
Cr Sc Sc Sc Cr Cr Sc Cr, ×1, 14.69, +31.3
Sc Cr Cr Sc Sc Sc Cr Cr, ×1, 14.64, +35.5
Cr Cr Sc Sc Sc Sc Cr Cr, ×1, 14.69, +42.3
Sc Sc Cr Sc Cr Cr Sc Cr, ×1, 14.63, +30.5
Sc Cr Sc Sc Cr Cr Cr Sc, ×1, 14.64, +23.4
Cr Cr Cr Sc Cr Sc Sc Sc, ×1, 14.55, +29.6
Cr Sc Sc Sc Cr Sc Cr Cr, ×1, 14.63, +36.5
Sc Cr Cr Sc Sc Cr Sc Cr, ×1, 14.65, +29.3
Cr Cr Sc Sc Sc Cr Sc Cr, ×1, 14.72, +34.8
Sc Sc Cr Sc Cr Sc Cr Cr, ×1, 14.60, +34.4
Cr Sc Cr Sc Sc Cr Cr Sc, ×1, 14.58, +26.0
Cr Cr Sc Cr Sc Sc Sc Cr, ×1, 14.64, +32.0
Sc Cr Sc Cr Cr Cr Sc Sc, ×1, 14.62, +16.0
Cr Sc Cr Cr Sc Sc Cr Sc, ×1, 14.55, +23.4
Sc Cr Cr Cr Sc Sc Sc Cr, ×1, 14.61, +25.9
Sc Sc Cr Cr Cr Sc Sc Cr, ×1, 14.60, +26.2
Sc Cr Sc Cr Cr Sc Cr Sc, ×1, 14.57, +22.0
Cr Sc Cr Cr Sc Cr Sc Sc, ×1, 14.57, +17.2
Cr Sc Sc Cr Cr Sc Sc Cr, ×1, 14.61, +27.7

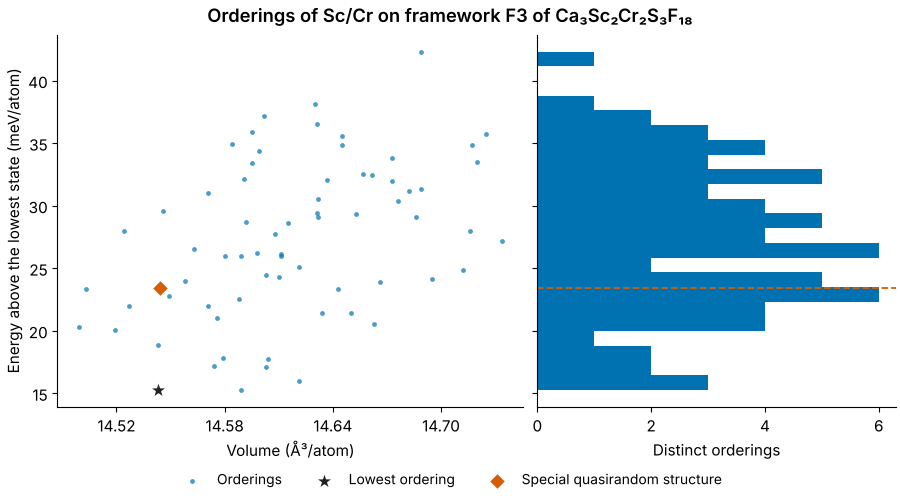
The 70 distinct orderings of Sc/Cr in the 56-atom cell of framework F3 lie from +15.3 to +42.3 meV/atom once relaxed. The special quasirandom structure lies at +23.4. The mean over all arrangements is +27.2.
